# Absorption with the atoms in motion: K7Na7Tl7Ag7Hg8O18, polymorph F1

The nominal charges in K7Na7Tl7Ag7Hg8O18 are K +1, Na +1, Tl +1, Ag +1, Hg +1 and O -2.

## Absorption with the atoms in motion, of K7Na7Tl7Ag7Hg8O18 in polymorph F1

Structure: F1-1 (P1), 54 atoms; these results are for that ordering alone

Displacing a supercell's atoms lets light drive transitions that the static crystal forbids, by momentum or by symmetry, and it shifts and smears the allowed ones. So the independent-particle spectrum of the main supercell of 108 atoms, from the calculation of the gap against temperature, is compared at rest and as displaced for 300 K. Each is VASP's, in r²SCAN+rVV10 at the held density, on a 3×3×2 mesh of 9 distinct wave vectors, with Gaussians of 0.1 eV. It is used up to 4.93 eV, within which the empty bands cover every transition. The density comes from one wave vector and the mesh need not have the crystal's symmetry, so directions that should be alike can differ a little.

### At rest

The least gap on the mesh is 0.9284 eV. VASP printed these diagonal components:

```
  frequency dependent IMAGINARY DIELECTRIC FUNCTION (independent particle, no local field effects) density-density
     E(ev)      X         Y         Z
    0.500000    0.000000    0.000000    0.000000
    0.600000    0.000000    0.000000    0.000000
    0.700000    0.000059    0.000086    0.000204
    0.800000    0.008795    0.009936    0.023252
    0.900000    0.234235    0.182328    0.431512
    1.000000    1.103773    0.653268    1.643272
    1.100000    1.083410    1.372370    2.826015
    1.200000    1.298880    3.436295    4.480707
    1.300000    2.857006    4.539854    3.498061
    1.400000    4.368300    4.497723    2.769686
    1.500000    4.687999    5.099059    3.678354
    1.600000    4.354112    5.059814    3.773027
    1.700000    5.062986    5.232970    3.596224
    1.800000    5.561576    6.042264    3.770438
    1.900000    5.915970    6.267991    4.630566
    2.000000    6.859182    6.962224    5.910392
    2.100000    7.874538    7.647548    6.811048
    2.200000    7.682506    8.470090    6.477852
    2.300000    7.217828    9.171361    6.702647
    2.400000    6.812008    8.084626    6.746100
    2.500000    7.308574    7.791326    7.019058
    2.600000    8.438122    7.482395    7.808329
    2.700000    8.136031    6.978022    7.592556
    2.800000    7.245741    6.474012    7.749603
    2.900000    6.881953    6.352781    7.247457
    3.000000    6.598637    6.483953    7.062652
    3.100000    6.280948    6.671931    6.969875
    3.200000    5.931390    6.497316    6.781636
    3.300000    5.554650    6.281967    6.256312
    3.400000    5.335033    6.525375    6.030734
    3.500000    5.168604    6.446679    5.956880
    3.600000    5.251609    6.154980    5.711310
    3.700000    4.956697    5.650966    5.742130
    3.800000    4.634170    5.309208    5.853342
    3.900000    4.551711    5.454149    5.531208
    4.000000    4.621754    5.468154    5.050100
    4.100000    4.550824    5.357987    4.780780
    4.200000    4.432296    5.168342    4.857018
    4.300000    4.355483    4.929625    4.906045
    4.400000    4.433358    4.854587    4.644099
    4.500000    4.354203    4.968835    4.516400
    4.600000    4.098201    4.911018    4.612992
    4.700000    3.851381    4.787254    4.373347
    4.800000    3.743571    4.833907    4.146872
    4.900000    3.795103    4.783981    3.902365
```

### At 300 K, pattern 1, forward

The least gap on the mesh is 0.8268 eV. VASP printed these diagonal components:

```
  frequency dependent IMAGINARY DIELECTRIC FUNCTION (independent particle, no local field effects) density-density
     E(ev)      X         Y         Z
    0.500000    0.000001    0.000001    0.000003
    0.600000    0.000457    0.000394    0.001084
    0.700000    0.029217    0.021419    0.063427
    0.800000    0.342134    0.190645    0.623585
    0.900000    0.963354    0.525805    1.489198
    1.000000    1.175215    1.158774    2.279354
    1.100000    1.679638    2.109445    3.251613
    1.200000    2.692145    3.238514    3.273389
    1.300000    3.752941    5.036778    3.113638
    1.400000    4.493429    5.835834    3.172432
    1.500000    4.549489    5.887362    3.409068
    1.600000    4.784977    5.996642    3.743497
    1.700000    5.644758    5.824118    4.331167
    1.800000    5.727298    5.997730    4.311306
    1.900000    5.881523    7.428503    4.550093
    2.000000    7.119995    8.820661    5.720873
    2.100000    8.067434    8.670728    6.266949
    2.200000    7.664168    8.287933    6.172365
    2.300000    7.325210    8.431829    6.286591
    2.400000    7.047258    7.941751    6.526686
    2.500000    7.129027    7.361147    6.831960
    2.600000    7.536482    7.166337    7.580961
    2.700000    8.114013    6.734172    7.817596
    2.800000    7.951107    6.497714    7.840867
    2.900000    7.146961    6.585671    7.479350
    3.000000    6.665665    6.645920    7.410556
    3.100000    6.339857    6.417052    7.133051
    3.200000    5.864479    6.553537    6.696651
    3.300000    5.562617    6.361596    6.336395
    3.400000    5.401934    5.893900    6.162577
    3.500000    5.172599    5.839683    5.952167
    3.600000    4.874572    5.770655    5.644071
    3.700000    4.703613    5.560382    5.472909
    3.800000    4.801018    5.579374    5.426194
    3.900000    4.870549    5.655053    5.245282
    4.000000    4.687074    5.610034    5.123985
    4.100000    4.428519    5.493024    4.983652
    4.200000    4.494235    5.290325    4.824214
    4.300000    4.435372    5.229497    4.790731
    4.400000    4.358083    5.237234    4.670209
    4.500000    4.297778    5.105700    4.655803
    4.600000    4.134969    5.060197    4.583415
    4.700000    3.972603    4.979700    4.458872
    4.800000    3.866618    4.827648    4.283081
    4.900000    3.832665    4.731345    4.125016
```

### At 300 K, pattern 1, reversed

The least gap on the mesh is 0.8644 eV. VASP printed these diagonal components:

```
  frequency dependent IMAGINARY DIELECTRIC FUNCTION (independent particle, no local field effects) density-density
     E(ev)      X         Y         Z
    0.500000    0.000000    0.000000    0.000000
    0.600000    0.000073    0.000042    0.000059
    0.700000    0.008927    0.005002    0.008606
    0.800000    0.192605    0.101151    0.230896
    0.900000    0.868788    0.466456    1.302560
    1.000000    1.190824    1.157629    2.585761
    1.100000    1.429684    2.898305    3.469805
    1.200000    2.092847    5.192492    3.681371
    1.300000    3.002501    5.302537    3.867796
    1.400000    3.512996    4.590693    4.290889
    1.500000    4.021303    4.358902    4.362186
    1.600000    5.441209    4.114127    4.395971
    1.700000    6.647961    5.079839    4.782752
    1.800000    7.000306    5.818324    5.391810
    1.900000    8.373032    6.338752    6.320293
    2.000000    9.214603    6.696557    6.725542
    2.100000    8.231618    7.390473    6.720132
    2.200000    7.543501    8.152807    6.833958
    2.300000    7.171926    8.157816    6.739467
    2.400000    7.090005    8.161675    6.901419
    2.500000    7.365271    7.961876    7.275303
    2.600000    7.475487    7.515305    7.299075
    2.700000    7.167620    7.034463    6.898442
    2.800000    7.133786    6.589682    6.802703
    2.900000    6.967726    6.321468    6.899553
    3.000000    6.590048    6.468362    7.003472
    3.100000    5.888632    6.703102    6.786863
    3.200000    5.556699    6.636105    6.258012
    3.300000    5.537217    6.484255    5.878476
    3.400000    5.402961    6.409159    5.901141
    3.500000    5.261073    6.317143    5.938886
    3.600000    5.158990    6.021836    5.756545
    3.700000    4.782388    5.922648    5.579124
    3.800000    4.471585    5.728278    5.463375
    3.900000    4.412932    5.394875    5.345442
    4.000000    4.339405    5.307221    5.125539
    4.100000    4.357169    5.251132    4.964384
    4.200000    4.263277    5.174114    4.781738
    4.300000    4.231773    5.287473    4.732387
    4.400000    4.219120    5.220938    4.738484
    4.500000    4.149546    5.049964    4.659305
    4.600000    4.043838    4.912976    4.404712
    4.700000    3.940111    4.749211    4.201506
    4.800000    3.892131    4.672022    3.969398
    4.900000    3.979257    4.527825    3.790922
```

### At 300 K, pattern 2, forward

The least gap on the mesh is 0.8717 eV. VASP printed these diagonal components:

```
  frequency dependent IMAGINARY DIELECTRIC FUNCTION (independent particle, no local field effects) density-density
     E(ev)      X         Y         Z
    0.500000    0.000000    0.000000    0.000000
    0.600000    0.000004    0.000001    0.000007
    0.700000    0.001506    0.000417    0.002448
    0.800000    0.084799    0.026063    0.136019
    0.900000    0.785282    0.307855    1.281815
    1.000000    1.516751    1.008522    2.945669
    1.100000    1.526310    2.058999    3.877210
    1.200000    2.366934    3.254793    4.392858
    1.300000    3.398443    4.274616    4.135312
    1.400000    3.743668    5.231452    3.887031
    1.500000    4.204482    5.446477    3.764421
    1.600000    4.775839    5.499925    3.007810
    1.700000    5.103884    5.739550    3.409508
    1.800000    5.041185    6.177499    4.332571
    1.900000    6.307844    7.394409    4.874553
    2.000000    7.359592    6.986658    5.508579
    2.100000    8.062606    6.809640    6.268292
    2.200000    7.899675    8.262737    6.333583
    2.300000    7.517804    8.987849    6.443311
    2.400000    7.574466    8.467833    6.881345
    2.500000    7.711072    8.186695    7.049641
    2.600000    7.584870    7.826094    6.586018
    2.700000    7.202363    7.243884    6.503257
    2.800000    7.192565    6.824755    6.735784
    2.900000    7.297550    6.475402    7.047202
    3.000000    6.680560    6.188393    7.183278
    3.100000    6.012551    6.231693    7.011788
    3.200000    5.681323    6.585737    6.665972
    3.300000    5.341108    6.761733    6.348451
    3.400000    5.070083    6.467390    6.116382
    3.500000    4.975160    6.427184    5.850974
    3.600000    4.818833    6.405534    5.834728
    3.700000    4.769826    6.225920    5.688901
    3.800000    4.631362    6.014138    5.472399
    3.900000    4.729712    5.830391    5.337945
    4.000000    4.757519    5.677198    5.068569
    4.100000    4.481218    5.557502    4.994582
    4.200000    4.291313    5.402815    5.082401
    4.300000    4.298731    5.210083    4.960884
    4.400000    4.355587    5.074043    4.941274
    4.500000    4.263777    4.907356    4.937996
    4.600000    4.130398    4.857875    4.689813
    4.700000    3.992171    4.853420    4.407256
    4.800000    3.891172    4.652303    4.198805
    4.900000    3.964762    4.588965    3.983936
```

### At 300 K, pattern 2, reversed

The least gap on the mesh is 0.8239 eV. VASP printed these diagonal components:

```
  frequency dependent IMAGINARY DIELECTRIC FUNCTION (independent particle, no local field effects) density-density
     E(ev)      X         Y         Z
    0.500000    0.000002    0.000004    0.000007
    0.600000    0.000561    0.001242    0.002089
    0.700000    0.029948    0.052379    0.090806
    0.800000    0.304613    0.397293    0.707185
    0.900000    0.717279    0.851679    1.508329
    1.000000    0.982226    1.394583    1.795387
    1.100000    1.960904    3.241860    2.529868
    1.200000    2.806749    4.346232    3.109765
    1.300000    3.536029    3.909430    3.204138
    1.400000    4.080234    3.350550    3.256893
    1.500000    3.916252    4.036108    3.495114
    1.600000    5.434483    5.563296    4.164901
    1.700000    6.374686    6.096766    4.154572
    1.800000    6.311184    6.658762    4.325569
    1.900000    6.502023    8.310218    6.089845
    2.000000    6.794139    8.696296    7.588738
    2.100000    7.362339    7.989428    7.225370
    2.200000    7.102057    7.150629    6.356990
    2.300000    6.703025    7.053118    6.611278
    2.400000    6.803439    7.158330    7.149270
    2.500000    7.069706    6.830880    7.690624
    2.600000    7.832319    7.025507    8.206291
    2.700000    7.978903    7.128184    8.175494
    2.800000    7.657858    6.930403    7.858420
    2.900000    7.247886    6.973525    7.392409
    3.000000    6.603789    6.842898    7.005901
    3.100000    6.290554    6.583792    6.890970
    3.200000    6.011333    6.356680    6.320205
    3.300000    5.816508    6.254421    6.009209
    3.400000    5.461124    6.113129    5.734636
    3.500000    5.104664    5.915882    5.611028
    3.600000    4.992502    5.772956    5.549169
    3.700000    4.902033    5.352517    5.521004
    3.800000    4.827563    5.097210    5.473804
    3.900000    4.751227    5.064196    5.284158
    4.000000    4.730851    5.213136    5.042660
    4.100000    4.765632    5.188346    4.915798
    4.200000    4.661166    5.098279    4.616825
    4.300000    4.470606    4.891868    4.378752
    4.400000    4.335132    4.864216    4.341072
    4.500000    4.185657    4.871066    4.224926
    4.600000    4.180695    4.812055    4.134232
    4.700000    4.192780    4.889875    4.067169
    4.800000    4.225360    4.897774    4.036848
    4.900000    4.221185    4.693408    3.956589
```

### The onset and the weight

VASP's data file has the same curves more finely. Averaged over the three directions, over steps of 0.02 eV, and over each pair of arrangements, they are:

```
E (eV), at rest, pattern 1, pattern 2
0.56 0.0000 0.0000 0.0001
0.58 0.0000 0.0001 0.0003
0.60 0.0000 0.0004 0.0007
0.62 0.0000 0.0010 0.0017
0.64 0.0000 0.0024 0.0038
0.66 0.0000 0.0055 0.0082
0.68 0.0000 0.0117 0.0162
0.70 0.0001 0.0233 0.0301
0.72 0.0004 0.0433 0.0524
0.74 0.0010 0.0757 0.0860
0.76 0.0027 0.1242 0.1334
0.78 0.0065 0.1922 0.1967
0.80 0.0145 0.2815 0.2771
0.82 0.0301 0.3912 0.3750
0.84 0.0584 0.5178 0.4896
0.86 0.1058 0.6554 0.6192
0.88 0.1795 0.7969 0.7606
0.90 0.2848 0.9356 0.9088
0.92 0.4237 1.0678 1.0582
0.94 0.5917 1.1939 1.2035
0.96 0.7770 1.3186 1.3419
0.98 0.9628 1.4491 1.4746
1.00 1.1316 1.5923 1.6078
1.02 1.2721 1.7514 1.7507
1.04 1.3858 1.9247 1.9128
1.06 1.4884 2.1067 2.0995
1.08 1.6059 2.2909 2.3092
1.10 1.7642 2.4729 2.5324
1.12 1.9781 2.6521 2.7540
1.14 2.2429 2.8305 2.9574
1.16 2.5350 3.0096 3.1307
1.18 2.8206 3.1880 3.2696
1.20 3.0683 3.3611 3.3782
1.22 3.2607 3.5226 3.4661
1.24 3.3977 3.6682 3.5428
1.26 3.4936 3.7968 3.6144
1.28 3.5668 3.9105 3.6818
1.30 3.6315 4.0120 3.7424
1.32 3.6926 4.1017 3.7934
1.34 3.7479 4.1780 3.8342
1.36 3.7941 4.2387 3.8672
1.38 3.8343 4.2836 3.8963
1.40 3.8800 4.3156 3.9251
1.42 3.9481 4.3399 3.9561
1.44 4.0516 4.3617 3.9909
1.46 4.1902 4.3837 4.0315
1.48 4.3453 4.4068 4.0813
1.50 4.4854 4.4316 4.1450
1.52 4.5770 4.4608 4.2271
1.54 4.6006 4.5001 4.3306
1.56 4.5593 4.5571 4.4550
1.58 4.4791 4.6388 4.5950
1.60 4.3979 4.7475 4.7406
1.62 4.3508 4.8790 4.8783
1.64 4.3572 5.0220 4.9941
1.66 4.4173 5.1618 5.0776
1.68 4.5154 5.2849 5.1258
1.70 4.6306 5.3835 5.1457
1.72 4.7457 5.4579 5.1540
1.74 4.8520 5.5159 5.1729
1.76 4.9486 5.5694 5.2245
1.78 5.0384 5.6306 5.3244
1.80 5.1246 5.7093 5.4774
1.82 5.2088 5.8118 5.6767
1.84 5.2929 5.9412 5.9061
1.86 5.3815 6.0983 6.1451
1.88 5.4829 6.2808 6.3740
1.90 5.6068 6.4826 6.5777
1.92 5.7599 6.6938 6.7487
1.94 5.9427 6.9010 6.8864
1.96 6.1477 7.0910 6.9957
1.98 6.3629 7.2530 7.0833
2.00 6.5767 7.3808 7.1549
2.02 6.7816 7.4733 7.2129
2.04 6.9744 7.5329 7.2566
2.06 7.1530 7.5634 7.2837
2.08 7.3121 7.5696 7.2928
2.10 7.4418 7.5571 7.2855
2.12 7.5313 7.5326 7.2663
2.14 7.5749 7.5034 7.2414
2.16 7.5786 7.4764 7.2171
2.18 7.5606 7.4561 7.1976
2.20 7.5450 7.4427 7.1847
2.22 7.5520 7.4329 7.1790
2.24 7.5874 7.4215 7.1800
2.26 7.6394 7.4041 7.1875
2.28 7.6836 7.3801 7.2010
2.30 7.6940 7.3522 7.2196
2.32 7.6548 7.3254 7.2421
2.34 7.5667 7.3039 7.2667
2.36 7.4467 7.2898 7.2918
2.38 7.3211 7.2821 7.3162
2.40 7.2169 7.2783 7.3390
2.42 7.1543 7.2767 7.3594
2.44 7.1428 7.2778 7.3774
2.46 7.1815 7.2841 7.3933
2.48 7.2626 7.2982 7.4081
2.50 7.3741 7.3212 7.4232
2.52 7.5028 7.3511 7.4398
2.54 7.6350 7.3829 7.4585
2.56 7.7562 7.4099 7.4783
2.58 7.8512 7.4261 7.4968
2.60 7.9065 7.4280 7.5095
2.62 7.9135 7.4153 7.5113
2.64 7.8718 7.3910 7.4979
2.66 7.7900 7.3596 7.4680
2.68 7.6835 7.3264 7.4239
2.70 7.5693 7.2946 7.3720
2.72 7.4614 7.2656 7.3202
2.74 7.3675 7.2382 7.2753
2.76 7.2885 7.2095 7.2410
2.78 7.2203 7.1760 7.2170
2.80 7.1564 7.1355 7.2001
2.82 7.0913 7.0878 7.1854
2.84 7.0230 7.0356 7.1681
2.86 6.9532 6.9837 7.1449
2.88 6.8865 6.9375 7.1132
2.90 6.8282 6.9008 7.0717
2.92 6.7823 6.8744 7.0200
2.94 6.7501 6.8560 6.9589
2.96 6.7304 6.8405 6.8909
2.98 6.7202 6.8222 6.8200
3.00 6.7151 6.7967 6.7512
3.02 6.7105 6.7614 6.6885
3.04 6.7024 6.7162 6.6340
3.06 6.6882 6.6632 6.5871
3.08 6.6673 6.6052 6.5448
3.10 6.6406 6.5448 6.5034
3.12 6.6086 6.4842 6.4599
3.14 6.5709 6.4249 6.4131
3.16 6.5254 6.3677 6.3643
3.18 6.4697 6.3131 6.3159
3.20 6.4028 6.2610 6.2705
3.22 6.3259 6.2113 6.2296
3.24 6.2432 6.1633 6.1930
3.26 6.1617 6.1165 6.1591
3.28 6.0892 6.0709 6.1252
3.30 6.0322 6.0269 6.0882
3.32 5.9942 5.9853 6.0458
3.34 5.9741 5.9473 5.9970
3.36 5.9671 5.9139 5.9425
3.38 5.9658 5.8856 5.8847
3.40 5.9633 5.8622 5.8274
3.42 5.9546 5.8421 5.7747
3.44 5.9379 5.8232 5.7297
3.46 5.9142 5.8024 5.6941
3.48 5.8864 5.7773 5.6675
3.50 5.8575 5.7466 5.6477
3.52 5.8294 5.7101 5.6321
3.54 5.8021 5.6693 5.6176
3.56 5.7741 5.6260 5.6021
3.58 5.7426 5.5818 5.5838
3.60 5.7055 5.5378 5.5621
3.62 5.6619 5.4943 5.5367
3.64 5.6124 5.4515 5.5081
3.66 5.5589 5.4102 5.4768
3.68 5.5039 5.3715 5.4439
3.70 5.4502 5.3372 5.4100
3.72 5.4002 5.3085 5.3760
3.74 5.3562 5.2859 5.3425
3.76 5.3194 5.2689 5.3103
3.78 5.2896 5.2560 5.2802
3.80 5.2658 5.2449 5.2530
3.82 5.2461 5.2333 5.2294
3.84 5.2286 5.2191 5.2095
3.86 5.2122 5.2011 5.1931
3.88 5.1959 5.1790 5.1791
3.90 5.1789 5.1539 5.1663
3.92 5.1601 5.1274 5.1532
3.94 5.1380 5.1011 5.1387
3.96 5.1117 5.0764 5.1219
3.98 5.0809 5.0536 5.1027
4.00 5.0466 5.0322 5.0816
4.02 5.0105 5.0111 5.0598
4.04 4.9754 4.9890 5.0386
4.06 4.9438 4.9652 5.0190
4.08 4.9175 4.9397 5.0009
4.10 4.8968 4.9130 4.9838
4.12 4.8807 4.8862 4.9660
4.14 4.8668 4.8606 4.9455
4.16 4.8527 4.8378 4.9211
4.18 4.8369 4.8189 4.8919
4.20 4.8191 4.8050 4.8586
4.22 4.8002 4.7960 4.8228
4.24 4.7814 4.7912 4.7869
4.26 4.7635 4.7890 4.7535
4.28 4.7467 4.7873 4.7248
4.30 4.7304 4.7844 4.7022
4.32 4.7138 4.7793 4.6859
4.34 4.6965 4.7718 4.6747
4.36 4.6786 4.7626 4.6667
4.38 4.6608 4.7521 4.6598
4.40 4.6442 4.7406 4.6517
4.42 4.6300 4.7277 4.6409
4.44 4.6196 4.7129 4.6266
4.46 4.6137 4.6955 4.6086
4.48 4.6121 4.6754 4.5877
4.50 4.6131 4.6529 4.5651
4.52 4.6135 4.6285 4.5421
4.54 4.6093 4.6029 4.5202
4.56 4.5967 4.5766 4.5002
4.58 4.5736 4.5501 4.4827
4.60 4.5403 4.5233 4.4676
4.62 4.4994 4.4964 4.4543
4.64 4.4551 4.4691 4.4419
4.66 4.4115 4.4412 4.4292
4.68 4.3718 4.4127 4.4155
4.70 4.3377 4.3837 4.4004
4.72 4.3096 4.3546 4.3840
4.74 4.2869 4.3261 4.3669
4.76 4.2687 4.2992 4.3498
4.78 4.2540 4.2744 4.3331
4.80 4.2415 4.2520 4.3171
4.82 4.2295 4.2319 4.3017
4.84 4.2163 4.2136 4.2864
4.86 4.2008 4.1966 4.2707
4.88 4.1822 4.1803 4.2538
4.90 4.1603 4.1646 4.2346
```

Each is summed from zero, a row standing for 0.01 eV on either side, and the table gives the photon energy by which the area reaches each value. Areas are used since the mesh leaves spikes in the curve itself.

| Area under ε₂ from zero (eV) | Reached at rest by (eV) | At 300 K, pattern 1 (eV) | At 300 K, pattern 2 (eV) | Shift (meV) |
| --- | --- | --- | --- | --- |
| 0.01 | 0.897 | 0.791 | 0.787 | −108 ± 2 |
| 0.03 | 0.943 | 0.843 | 0.843 | −100 ± 1 |
| 0.1 | 1.017 | 0.928 | 0.930 | −88 ± 1 |
| 0.3 | 1.138 | 1.056 | 1.057 | −81 ± 1 |
| 1 | 1.353 | 1.284 | 1.284 | −69 ± 1 |
| 3 | 1.804 | 1.722 | 1.741 | −72 ± 10 |

The area in each window, in eV, shows how the motion changes the absorption there.

| Window (eV) | At rest | At 300 K |
| --- | --- | --- |
| 0.5 to 1.0 | 0.0801 | 0.1973 ± 0.0004 |
| 1.0 to 1.5 | 1.5161 | 1.6851 ± 0.0373 |
| 1.5 to 2.0 | 2.5262 | 2.7894 ± 0.0301 |
| 2.0 to 2.5 | 3.6907 | 3.6675 ± 0.0338 |
| 2.5 to 3.0 | 3.6557 | 3.6058 ± 0.0216 |
| 3.0 to 3.5 | 3.1337 | 3.0918 ± 0.0050 |
| 3.5 to 4.0 | 2.7055 | 2.6708 ± 0.0051 |
| 4.0 to 4.5 | 2.3904 | 2.4054 ± 0.0033 |

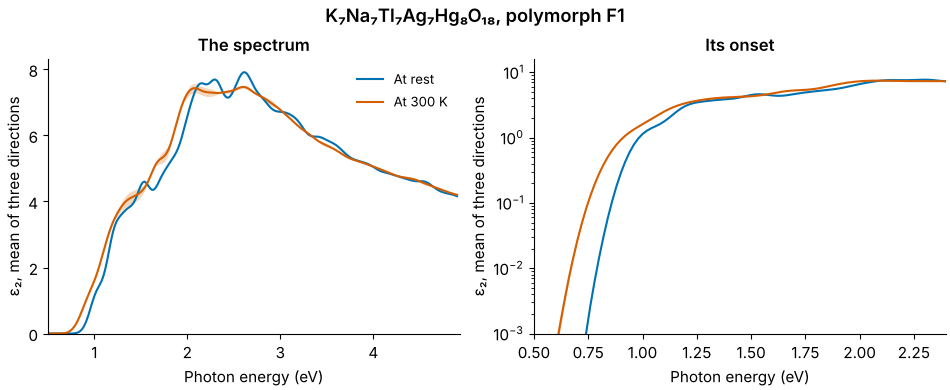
The imaginary part of the permittivity in a supercell of 108 atoms, at rest and displaced as at 300 K, on a linear and a logarithmic scale. The shading spans the two pairs of arrangements. Both curves have the same Gaussian smearing of 0.1 eV.

### Limits

The mesh's least gap at rest is 0.93 eV, against 0.93 eV at the wave vectors where the gap's shift was first followed,
  and 0.88 eV on a later band path. A mesh this coarse can leave false peaks in either curve, and no finer one was tried.

The smallest areas can follow the smearing's tail and each arrangement's outermost levels, whose least gaps on the mesh are 0.83, 0.86, 0.87 and 0.82 eV. Those depend on the supercell's size, so these shifts aren't the gap's.

Electrons and holes don't interact, the gap is that of r²SCAN+rVV10, and spin–orbit coupling, thermal expansion and polar waves longer than the supercell are left out.

The bars are half the difference between two pairs of arrangements, and at least one in the last digit. They cover sampling alone, and two pairs can agree by chance.

The displacements are those of PET-MAD's harmonic phonons, and DFT's restoring work on them is 1.06 times the harmonic one.

### Wall time and hardware

VASP, r²SCAN+rVV10, self-consistent density and optical spectrum of a supercell of 108 atoms: a median of 127 min of wall time each (91 to 160 over 5 runs, to the nearest minute), on 60 virtual x86-64 CPUs of shared hosts, with one rank on each or on every other one
